# The electronic properties of each polymorph of CeCr2AgO8

The nominal charges in CeCr2AgO8 are Ce +3, Cr +6, Ag +1 and O -2. A search with a learned interatomic potential found its low states, of which a few were chosen to stand for the rest. The states were relaxed in DFT (VASP 6.6.1, r²SCAN+rVV10, PAW, a cutoff of 600 eV, no spin-orbit coupling and no U), keeping their symmetry. They were picked by the potential's energies, as the lowest states of the close polymorphs and of some unlike ones, with samples of the orderings, so some low states are left out. The relaxations used a coarser k-mesh than the final energies and bands. Spins started parallel, so other magnetic orders weren't tried here. A structure is given by its space group, its conventional cell in Å and degrees, and one atom of each site, with its Wyckoff position and fractional coordinates. Wave vectors and meshes refer to the primitive cell that was calculated, which isn't always the one printed. An atom's neighbours are those within 1.2 times the distance of its nearest, with each distance scaled by the two atoms' covalent radii, and any within the sum of those radii.

The states, with their space group (at a looser tolerance than in the listed structures), their energy in meV per atom above the lowest in DFT and in the learned potential, their volume in Å³/atom, and their r²SCAN+rVV10 gap in eV:
S1 (an ordered state), P-1: 0.0, 0.0, 13.18, 0.10, not fully relaxed, spin-polarised
F1-4 (an ordering of polymorph F1), P1: +2.3, +5.2, 12.47, metal, not fully relaxed, spin-polarised
F1-1 (one ordering of polymorph F1), P-1: +2.6, +1.0, 12.47, metal, not fully relaxed, spin-polarised
F2-1 (one ordering of polymorph F2), P-1: +4.8, +1.9, 13.08, 0.30, not fully relaxed, spin-polarised
F1-7 (an ordering of polymorph F1), P-1: +4.8, +6.5, 12.45, metal, not fully relaxed, spin-polarised
F2-5 (an ordering of polymorph F2), P-1: +4.8, +4.2, 12.88, 0.19, not fully relaxed, spin-polarised
F1-2 (an ordering of polymorph F1), C2: +4.9, +4.1, 12.45, metal, not fully relaxed, spin-polarised
F1-SQS (a special quasirandom structure of polymorph F1), P-1: +5.0, +6.5, 12.55, metal, not fully relaxed, spin-polarised
F2-3 (an ordering of polymorph F2), P1: +6.1, +3.7, 13.00, 0.32, not fully relaxed, spin-polarised
S44 (an ordered state), P-1: +9.6, +5.7, 13.92, 0.22, not fully relaxed, spin-polarised
S6 (an ordered state), P-1: +9.6, +2.0, 12.98, 0.79, not fully relaxed, spin-polarised
S53 (an ordered state of polymorph F1), C2: +9.7, +7.2, 12.42, metal, not fully relaxed, spin-polarised
S46 (an ordered state), C2/m: +9.7, +6.1, 13.78, 0.05, not fully relaxed, spin-polarised
S52 (an ordered state of polymorph S46), C2/m: +9.9, +7.1, 13.75, 0.06, not fully relaxed, spin-polarised
F2-8 (an ordering of polymorph F2), P1: +9.9, +7.6, 13.02, 0.15, not fully relaxed, spin-polarised
S64 (an ordered state), P-1: +12.8, +8.3, 13.13, 0.13, not fully relaxed, spin-polarised
S12 (an ordered state), P-1: +13.8, +2.2, 13.81, 0.03, not fully relaxed, spin-polarised
S3 (an ordered state), P-1: +13.8, +1.0, 12.90, 0.71, not fully relaxed, spin-polarised
S11 (an ordered state of polymorph S12), P-1: +14.0, +2.2, 13.79, 0.02, not fully relaxed, spin-polarised
S88 (an ordered state), P21212: +18.3, +11.8, 14.00, 0.08, not fully relaxed, spin-polarised

The polymorphs in DFT, with the static energy of the lowest state calculated for each, in meV per atom above the lowest of all and then against the competing mixture:
S1: 0.0, +12.5
F1: +2.3, +14.8
F2: +4.8, +17.2
S44: +9.6, +22.1
S6: +9.6, +22.1
S46: +9.7, +22.2
S64: +12.8, +25.3
S12: +13.8, +26.3
S3: +13.8, +26.4
S88: +18.3, +30.8
In static DFT CeCr2AgO8 lies 12.5 meV/atom above CeO2, Cr2Ag2O7, Cr3AgO8 and O2, which are DFT's lowest mixture of the solids that the potential put in a mixture at any temperature. With the potential's free energies shifted by DFT, the lowest polymorph with DFT and its free energy above the products in meV per atom are S1 at +13.7 at 100 K, S1 at +14.5 at 300 K, S1 at +15.1 at 450 K, F2 at +14.4 at 600 K and F2 at +10.8 at 900 K. On that basis, at 100, 300, 450, 600 and 900 K CeCr2AgO8 is unstable, and would split into CeO2, Cr2Ag2O7, Cr3AgO8 and O2 gas.

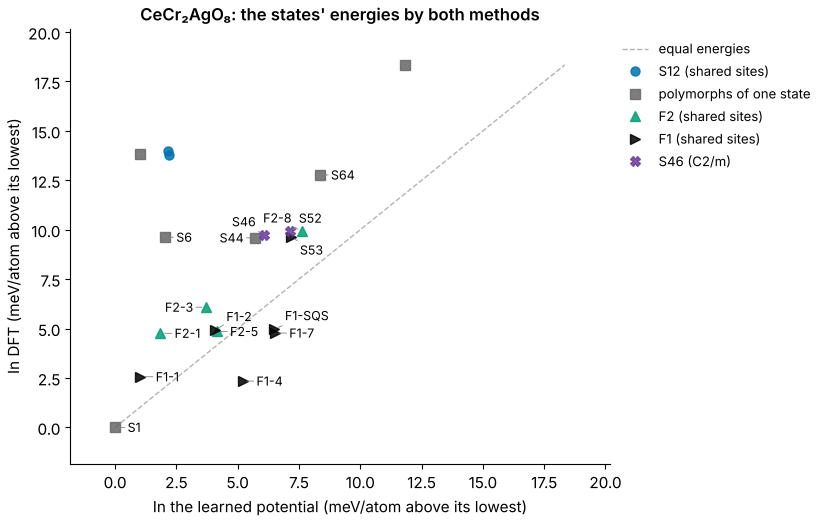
The static energies of the 20 states calculated in r²SCAN+rVV10 against the learned potential's, by polymorph. Both put S1 lowest. After a common shift the two differ by 4.3 meV/atom, as a root mean square.

## Each polymorph's properties

Each polymorph has its own properties, averaged over its own orderings and no others. An ordering's share is the potential's, for all the orderings that it stands for, times the Boltzmann factor of what DFT changes in the energy of its cell. Where one ordering's DFT energy is rough, its polymorph keeps the potential's shares, and DFT moves no weight. An error of 1 meV per atom in a large cell is several kT, so DFT's shares can fall on one ordering by chance, and the average under the potential's own shares follows in brackets. The spread is that over the orderings. The polymorphs' properties are for static structures, with no thermal expansion and no shift of the gap by vibrations.

Polymorph S1, which is taken as one ordered structure:
volume: 13.18 Å³/atom
r²SCAN+rVV10 gap: 0.103 eV
r²SCAN+rVV10 direct gap: 0.117 eV
net moment: 0.083 μB/atom
mean inverse hole mass: 0.12 per electron mass
mean inverse electron mass: 0.33 per electron mass

Polymorph F1 at 100 K: F1-1 100%. That is 1.0 effective orderings, and the weights are the potential's.
volume: 12.47 Å³/atom
share that is metallic: 1.00
r²SCAN+rVV10 gap: 0.000 eV
net moment: 0.083 μB/atom
density of states at the Fermi level: 0.293 per eV and atom

Polymorph F1 at 200 K: F1-1 100%. That is 1.0 effective orderings, and the weights are the potential's.
volume: 12.47 Å³/atom, spread 0.00 (12.47)
share that is metallic: 1.00
r²SCAN+rVV10 gap: 0.000 eV
net moment: 0.083 μB/atom, spread 0.001 (0.083)
density of states at the Fermi level: 0.293 per eV and atom, spread 0.000 (0.293)

Polymorph F1 at 300 K: F1-1 99%. That is 1.0 effective orderings, and the weights are the potential's.
volume: 12.47 Å³/atom, spread 0.00 (12.47)
share that is metallic: 1.00
r²SCAN+rVV10 gap: 0.000 eV
net moment: 0.083 μB/atom, spread 0.004 (0.083)
density of states at the Fermi level: 0.293 per eV and atom, spread 0.001 (0.293)

Polymorph F1 at 450 K: F1-1 91%, F1-4 4.3%, F1-2 4.3%. That is 1.2 effective orderings, and the weights are the potential's.
volume: 12.47 Å³/atom, spread 0.00 (12.47)
share that is metallic: 1.00
r²SCAN+rVV10 gap: 0.000 eV
net moment: 0.081 μB/atom, spread 0.013 (0.081)
density of states at the Fermi level: 0.292 per eV and atom, spread 0.005 (0.292)

Polymorph F1 at 600 K: F1-1 76%, F1-4 13%, F1-2 9.1%, F1-7 1.8%. That is 1.7 effective orderings, and the weights are the potential's.
volume: 12.47 Å³/atom, spread 0.01 (12.47)
share that is metallic: 1.00
r²SCAN+rVV10 gap: 0.000 eV
net moment: 0.075 μB/atom, spread 0.021 (0.075)
density of states at the Fermi level: 0.290 per eV and atom, spread 0.008 (0.290)

Polymorph F1 at 750 K: F1-1 60%, F1-4 24%, F1-2 13%, F1-7 3.9%. That is 2.3 effective orderings, and the weights are the potential's.
volume: 12.47 Å³/atom, spread 0.01 (12.47)
share that is metallic: 1.00
r²SCAN+rVV10 gap: 0.000 eV
net moment: 0.069 μB/atom, spread 0.026 (0.069)
density of states at the Fermi level: 0.287 per eV and atom, spread 0.011 (0.287)

Polymorph F1 at 900 K: F1-1 47%, F1-4 32%, F1-2 14%, F1-7 6.3%. That is 2.9 effective orderings, and the weights are the potential's.
volume: 12.47 Å³/atom, spread 0.01 (12.47)
share that is metallic: 1.00
r²SCAN+rVV10 gap: 0.000 eV
net moment: 0.063 μB/atom, spread 0.029 (0.063)
density of states at the Fermi level: 0.286 per eV and atom, spread 0.012 (0.286)

Polymorph F1 at 1050 K: F1-1 38%, F1-4 38%, F1-2 15%, F1-7 8.4%. That is 3.1 effective orderings, and the weights are the potential's.
volume: 12.47 Å³/atom, spread 0.01 (12.47)
share that is metallic: 1.00
r²SCAN+rVV10 gap: 0.000 eV
net moment: 0.060 μB/atom, spread 0.030 (0.060)
density of states at the Fermi level: 0.285 per eV and atom, spread 0.013 (0.285)

Polymorph F1 at 1200 K: F1-4 42%, F1-1 32%, F1-2 16%, F1-7 10%. That is 3.2 effective orderings, and the weights are the potential's.
volume: 12.47 Å³/atom, spread 0.01 (12.47)
share that is metallic: 1.00
r²SCAN+rVV10 gap: 0.000 eV
net moment: 0.057 μB/atom, spread 0.031 (0.057)
density of states at the Fermi level: 0.284 per eV and atom, spread 0.014 (0.284)

Polymorph F1 at 1500 K: F1-4 47%, F1-1 24%, F1-2 16%, F1-7 13%. That is 3.1 effective orderings, and the weights are the potential's.
volume: 12.47 Å³/atom, spread 0.01 (12.47)
share that is metallic: 1.00
r²SCAN+rVV10 gap: 0.000 eV
net moment: 0.054 μB/atom, spread 0.031 (0.054)
density of states at the Fermi level: 0.283 per eV and atom, spread 0.015 (0.283)

Polymorph F1 at 1800 K: F1-4 50%, F1-1 19%, F1-2 15%, F1-7 15%. That is 3.0 effective orderings, and the weights are the potential's.
volume: 12.47 Å³/atom, spread 0.01 (12.47)
share that is metallic: 1.00
r²SCAN+rVV10 gap: 0.000 eV
net moment: 0.052 μB/atom, spread 0.031 (0.052)
density of states at the Fermi level: 0.283 per eV and atom, spread 0.015 (0.283)

Polymorph F2 at 100 K: F2-1 100%. That is 1.0 effective orderings, and the weights are the potential's.
volume: 13.08 Å³/atom, spread 0.00 (13.08)
r²SCAN+rVV10 gap: 0.303 eV, spread 0.000 (0.303)
r²SCAN+rVV10 direct gap: 0.315 eV, spread 0.000 (0.315)
mean inverse hole mass: 0.05 per electron mass, spread 0.00 (0.05)
mean inverse electron mass: 0.04 per electron mass, spread 0.00 (0.04)

Polymorph F2 at 200 K: F2-1 97%, F2-3 2.8%. That is 1.1 effective orderings, and the weights are the potential's.
volume: 13.08 Å³/atom, spread 0.01 (13.08)
r²SCAN+rVV10 gap: 0.304 eV, spread 0.004 (0.304)
r²SCAN+rVV10 direct gap: 0.315 eV, spread 0.004 (0.315)
mean inverse hole mass: 0.05 per electron mass, spread 0.00 (0.05)
mean inverse electron mass: 0.05 per electron mass, spread 0.03 (0.05)

Polymorph F2 at 300 K: F2-1 88%, F2-3 11%, F2-5 1.1%. That is 1.3 effective orderings, and the weights are the potential's.
volume: 13.07 Å³/atom, spread 0.03 (13.07)
r²SCAN+rVV10 gap: 0.304 eV, spread 0.013 (0.304)
r²SCAN+rVV10 direct gap: 0.314 eV, spread 0.012 (0.314)
net moment: 0.006 μB/atom, spread 0.016 (0.006)
mean inverse hole mass: 0.05 per electron mass, spread 0.00 (0.05)
mean inverse electron mass: 0.06 per electron mass, spread 0.05 (0.06)

Polymorph F2 at 450 K: F2-1 69%, F2-3 25%, F2-5 4.9%. That is 1.8 effective orderings, and the weights are the potential's.
volume: 13.05 Å³/atom, spread 0.05 (13.05)
r²SCAN+rVV10 gap: 0.301 eV, spread 0.028 (0.301)
r²SCAN+rVV10 direct gap: 0.311 eV, spread 0.026 (0.311)
net moment: 0.015 μB/atom, spread 0.024 (0.015)
mean inverse hole mass: 0.05 per electron mass, spread 0.01 (0.05)
mean inverse electron mass: 0.09 per electron mass, spread 0.08 (0.09)

Polymorph F2 at 600 K: F2-1 55%, F2-3 33%, F2-5 9.2%, F2-8 2.7%. That is 2.4 effective orderings, and the weights are the potential's.
volume: 13.03 Å³/atom, spread 0.06 (13.03)
r²SCAN+rVV10 gap: 0.294 eV, spread 0.041 (0.294)
r²SCAN+rVV10 direct gap: 0.304 eV, spread 0.040 (0.304)
net moment: 0.023 μB/atom, spread 0.027 (0.023)
mean inverse hole mass: 0.06 per electron mass, spread 0.01 (0.06)
mean inverse electron mass: 0.12 per electron mass, spread 0.09 (0.12)

Polymorph F2 at 750 K: F2-1 44%, F2-3 37%, F2-5 13%, F2-8 6.0%. That is 2.8 effective orderings, and the weights are the potential's.
volume: 13.02 Å³/atom, spread 0.07 (13.02)
r²SCAN+rVV10 gap: 0.286 eV, spread 0.052 (0.286)
r²SCAN+rVV10 direct gap: 0.295 eV, spread 0.050 (0.295)
net moment: 0.029 μB/atom, spread 0.029 (0.029)
mean inverse hole mass: 0.06 per electron mass, spread 0.01 (0.06)
mean inverse electron mass: 0.14 per electron mass, spread 0.09 (0.14)

Polymorph F2 at 900 K: F2-3 38%, F2-1 37%, F2-5 15%, F2-8 10%. That is 3.2 effective orderings, and the weights are the potential's.
volume: 13.01 Å³/atom, spread 0.07 (13.01)
r²SCAN+rVV10 gap: 0.277 eV, spread 0.059 (0.277)
r²SCAN+rVV10 direct gap: 0.286 eV, spread 0.058 (0.286)
net moment: 0.033 μB/atom, spread 0.029 (0.033)
mean inverse hole mass: 0.06 per electron mass, spread 0.02 (0.06)
mean inverse electron mass: 0.15 per electron mass, spread 0.09 (0.15)

Polymorph F2 at 1050 K: F2-3 38%, F2-1 31%, F2-5 17%, F2-8 14%. That is 3.5 effective orderings, and the weights are the potential's.
volume: 13.01 Å³/atom, spread 0.07 (13.01)
r²SCAN+rVV10 gap: 0.269 eV, spread 0.065 (0.269)
r²SCAN+rVV10 direct gap: 0.278 eV, spread 0.064 (0.278)
net moment: 0.036 μB/atom, spread 0.028 (0.036)
mean inverse hole mass: 0.06 per electron mass, spread 0.02 (0.06)
mean inverse electron mass: 0.15 per electron mass, spread 0.09 (0.15)

Polymorph F2 at 1200 K: F2-3 37%, F2-1 27%, F2-8 18%, F2-5 18%. That is 3.6 effective orderings, and the weights are the potential's.
volume: 13.00 Å³/atom, spread 0.07 (13.00)
r²SCAN+rVV10 gap: 0.262 eV, spread 0.068 (0.262)
r²SCAN+rVV10 direct gap: 0.271 eV, spread 0.068 (0.271)
net moment: 0.038 μB/atom, spread 0.028 (0.038)
mean inverse hole mass: 0.06 per electron mass, spread 0.02 (0.06)
mean inverse electron mass: 0.16 per electron mass, spread 0.08 (0.16)

Polymorph F2 at 1500 K: F2-3 35%, F2-8 25%, F2-1 22%, F2-5 18%. That is 3.8 effective orderings, and the weights are the potential's.
volume: 13.00 Å³/atom, spread 0.07 (13.00)
r²SCAN+rVV10 gap: 0.251 eV, spread 0.072 (0.251)
r²SCAN+rVV10 direct gap: 0.259 eV, spread 0.073 (0.259)
net moment: 0.041 μB/atom, spread 0.026 (0.041)
mean inverse hole mass: 0.06 per electron mass, spread 0.02 (0.06)
mean inverse electron mass: 0.16 per electron mass, spread 0.08 (0.16)

Polymorph F2 at 1800 K: F2-3 33%, F2-8 30%, F2-5 19%, F2-1 19%. That is 3.8 effective orderings, and the weights are the potential's.
volume: 13.00 Å³/atom, spread 0.06 (13.00)
r²SCAN+rVV10 gap: 0.242 eV, spread 0.074 (0.242)
r²SCAN+rVV10 direct gap: 0.250 eV, spread 0.075 (0.250)
net moment: 0.042 μB/atom, spread 0.025 (0.042)
mean inverse hole mass: 0.05 per electron mass, spread 0.02 (0.05)
mean inverse electron mass: 0.17 per electron mass, spread 0.08 (0.17)

Polymorph S44, which is taken as one ordered structure:
volume: 13.92 Å³/atom
r²SCAN+rVV10 gap: 0.215 eV
r²SCAN+rVV10 direct gap: 0.228 eV
net moment: 0.083 μB/atom
mean inverse hole mass: 0.13 per electron mass
mean inverse electron mass: 0.24 per electron mass

Polymorph S6, which is taken as one ordered structure:
volume: 12.98 Å³/atom
r²SCAN+rVV10 gap: 0.793 eV
r²SCAN+rVV10 direct gap: 0.817 eV
net moment: 0.083 μB/atom
mean inverse hole mass: 0.11 per electron mass
mean inverse electron mass: 0.11 per electron mass

Polymorph S46 at 100 K, from its state S46 alone, its lowest in free energy:
volume: 13.78 Å³/atom
r²SCAN+rVV10 gap: 0.051 eV
r²SCAN+rVV10 direct gap: 0.124 eV
net moment: 0.083 μB/atom
mean inverse hole mass: 0.53 per electron mass
mean inverse electron mass: 0.18 per electron mass

Polymorph S46 at 200 K, from its state S46 alone, its lowest in free energy:
volume: 13.78 Å³/atom
r²SCAN+rVV10 gap: 0.051 eV
r²SCAN+rVV10 direct gap: 0.124 eV
net moment: 0.083 μB/atom
mean inverse hole mass: 0.53 per electron mass
mean inverse electron mass: 0.18 per electron mass

Polymorph S46 at 300 K, from its state S52 alone, its lowest in free energy:
volume: 13.75 Å³/atom
r²SCAN+rVV10 gap: 0.061 eV
r²SCAN+rVV10 direct gap: 0.126 eV
net moment: 0.083 μB/atom
mean inverse hole mass: 0.54 per electron mass
mean inverse electron mass: 0.17 per electron mass

Polymorph S46 at 450 K, from its state S52 alone, its lowest in free energy:
volume: 13.75 Å³/atom
r²SCAN+rVV10 gap: 0.061 eV
r²SCAN+rVV10 direct gap: 0.126 eV
net moment: 0.083 μB/atom
mean inverse hole mass: 0.54 per electron mass
mean inverse electron mass: 0.17 per electron mass

Polymorph S46 at 600 K, from its state S52 alone, its lowest in free energy:
volume: 13.75 Å³/atom
r²SCAN+rVV10 gap: 0.061 eV
r²SCAN+rVV10 direct gap: 0.126 eV
net moment: 0.083 μB/atom
mean inverse hole mass: 0.54 per electron mass
mean inverse electron mass: 0.17 per electron mass

Polymorph S46 at 750 K, from its state S52 alone, its lowest in free energy:
volume: 13.75 Å³/atom
r²SCAN+rVV10 gap: 0.061 eV
r²SCAN+rVV10 direct gap: 0.126 eV
net moment: 0.083 μB/atom
mean inverse hole mass: 0.54 per electron mass
mean inverse electron mass: 0.17 per electron mass

Polymorph S46 at 900 K, from its state S52 alone, its lowest in free energy:
volume: 13.75 Å³/atom
r²SCAN+rVV10 gap: 0.061 eV
r²SCAN+rVV10 direct gap: 0.126 eV
net moment: 0.083 μB/atom
mean inverse hole mass: 0.54 per electron mass
mean inverse electron mass: 0.17 per electron mass

Polymorph S46 at 1050 K, from its state S52 alone, its lowest in free energy:
volume: 13.75 Å³/atom
r²SCAN+rVV10 gap: 0.061 eV
r²SCAN+rVV10 direct gap: 0.126 eV
net moment: 0.083 μB/atom
mean inverse hole mass: 0.54 per electron mass
mean inverse electron mass: 0.17 per electron mass

Polymorph S46 at 1200 K, from its state S52 alone, its lowest in free energy:
volume: 13.75 Å³/atom
r²SCAN+rVV10 gap: 0.061 eV
r²SCAN+rVV10 direct gap: 0.126 eV
net moment: 0.083 μB/atom
mean inverse hole mass: 0.54 per electron mass
mean inverse electron mass: 0.17 per electron mass

Polymorph S46 at 1500 K, from its state S52 alone, its lowest in free energy:
volume: 13.75 Å³/atom
r²SCAN+rVV10 gap: 0.061 eV
r²SCAN+rVV10 direct gap: 0.126 eV
net moment: 0.083 μB/atom
mean inverse hole mass: 0.54 per electron mass
mean inverse electron mass: 0.17 per electron mass

Polymorph S46 at 1800 K, from its state S52 alone, its lowest in free energy:
volume: 13.75 Å³/atom
r²SCAN+rVV10 gap: 0.061 eV
r²SCAN+rVV10 direct gap: 0.126 eV
net moment: 0.083 μB/atom
mean inverse hole mass: 0.54 per electron mass
mean inverse electron mass: 0.17 per electron mass

Polymorph S64, which is taken as one ordered structure:
volume: 13.13 Å³/atom
r²SCAN+rVV10 gap: 0.135 eV
r²SCAN+rVV10 direct gap: 0.161 eV
net moment: 0.083 μB/atom
mean inverse hole mass: 0.04 per electron mass
mean inverse electron mass: 0.34 per electron mass

Polymorph S12, from its one ordering with a weight in DFT, S12:
volume: 13.81 Å³/atom
r²SCAN+rVV10 gap: 0.033 eV
r²SCAN+rVV10 direct gap: 0.061 eV
net moment: 0.083 μB/atom
mean inverse hole mass: 0.11 per electron mass
mean inverse electron mass: 0.19 per electron mass

Polymorph S3, which is taken as one ordered structure:
volume: 12.90 Å³/atom
r²SCAN+rVV10 gap: 0.711 eV
r²SCAN+rVV10 direct gap: 0.723 eV
net moment: 0.083 μB/atom
mean inverse hole mass: 0.14 per electron mass
mean inverse electron mass: 0.04 per electron mass

Polymorph S88, which is taken as one ordered structure:
volume: 14.00 Å³/atom
r²SCAN+rVV10 gap: 0.084 eV
r²SCAN+rVV10 direct gap: 0.108 eV
net moment: 0.083 μB/atom
mean inverse hole mass: 0.11 per electron mass
mean inverse electron mass: 0.24 per electron mass

The average r²SCAN+rVV10 gap of polymorph F2 at 300 K, as each ordering's share times its value:
F2-1: 0.8753 × 0.303 = 0.2655
F2-3: 0.1131 × 0.318 = 0.0360
F2-5: 0.0112 × 0.193 = 0.0022
The sum is 0.3036 over shares of 0.9996, which gives 0.304 eV.

The average r²SCAN+rVV10 gap of polymorph F2 at 900 K, as each ordering's share times its value:
F2-3: 0.3816 × 0.318 = 0.1214
F2-1: 0.3688 × 0.303 = 0.1119
F2-5: 0.1501 × 0.193 = 0.0290
F2-8: 0.0994 × 0.152 = 0.0151
The sum is 0.2773 over shares of 0.9999, which gives 0.277 eV.

The average density of states at the Fermi level of polymorph F1 at 300 K, as each ordering's share times its value:
F1-1: 0.9894 × 0.293 = 0.2896
F1-2: 0.0071 × 0.290 = 0.0021
F1-4: 0.0034 × 0.269 = 0.0009
The sum is 0.2926 over shares of 0.9999, which gives 0.293 per eV and atom.

The average density of states at the Fermi level of polymorph F1 at 900 K, as each ordering's share times its value:
F1-1: 0.4728 × 0.293 = 0.1384
F1-4: 0.3194 × 0.269 = 0.0860
F1-2: 0.1449 × 0.290 = 0.0420
F1-7: 0.0629 × 0.310 = 0.0195
The sum is 0.2858 over shares of 1.0000, which gives 0.286 per eV and atom.

The mean density of states of polymorph S12 at 300 K, per eV and atom, every 0.2 eV from -8 eV, with each ordering's valence top or Fermi level at 0:
0.00 0.00 0.00 0.00 0.00 0.08 0.65 0.91 1.10 1.32 1.18 1.21 0.94 0.77 1.08 1.12 1.00 0.75 0.56 0.63 0.69 0.97 0.94 0.90 0.88 0.93 0.84 0.50 0.20 0.82 0.89 0.88 0.67 0.63 0.12 0.00 0.00 0.01 0.10 0.15 0.24 0.27 0.45 0.82 1.20 1.53 2.10 1.61 0.25 0.23 0.52 0.60 0.68 0.82 1.01 0.74 0.63 0.18 0.00 0.00 0.01 0.01 0.02 0.07 0.07 0.17 0.58 0.24 0.15 0.35 0.50 0.39 0.30

The mean density of states of polymorph S12 at 900 K, per eV and atom, every 0.2 eV from -8 eV, with each ordering's valence top or Fermi level at 0:
0.00 0.00 0.00 0.00 0.00 0.08 0.65 0.91 1.10 1.32 1.18 1.21 0.94 0.77 1.08 1.12 1.00 0.75 0.56 0.63 0.69 0.97 0.94 0.90 0.88 0.93 0.84 0.50 0.20 0.82 0.89 0.88 0.67 0.63 0.12 0.00 0.00 0.01 0.10 0.15 0.24 0.27 0.45 0.82 1.20 1.53 2.10 1.61 0.25 0.23 0.52 0.60 0.68 0.82 1.01 0.74 0.63 0.18 0.00 0.00 0.01 0.01 0.02 0.07 0.07 0.17 0.58 0.24 0.15 0.35 0.50 0.39 0.30

The mean density of states of polymorph F2 at 300 K, per eV and atom, every 0.2 eV from -8 eV, with each ordering's valence top or Fermi level at 0:
0.00 0.00 0.00 0.00 0.13 0.72 1.12 1.19 1.10 1.28 1.23 1.06 0.73 0.64 0.73 0.80 0.86 0.87 0.79 0.80 0.88 0.88 0.89 0.89 0.89 0.80 0.64 0.49 0.91 0.88 0.93 0.77 0.24 0.01 0.00 0.00 0.00 0.00 0.00 0.08 0.31 0.12 0.69 1.12 1.07 0.87 0.65 0.19 1.24 2.05 0.78 0.89 1.03

The mean density of states of polymorph F2 at 900 K, per eV and atom, every 0.2 eV from -8 eV, with each ordering's valence top or Fermi level at 0:
0.00 0.00 0.00 0.00 0.17 0.73 1.10 1.21 1.16 1.25 1.22 1.04 0.68 0.65 0.75 0.81 0.85 0.88 0.80 0.79 0.85 0.86 0.93 0.93 0.90 0.78 0.57 0.49 0.93 0.85 0.83 0.69 0.39 0.06 0.00 0.00 0.00 0.00 0.00 0.10 0.30 0.12 0.67 1.11 1.10 0.89 0.64 0.21 1.23 1.97 0.83 0.84 1.03

The mean density of states of polymorph F1 at 300 K, per eV and atom, every 0.2 eV from -8 eV, with each ordering's valence top or Fermi level at 0:
0.00 0.00 0.00 0.02 0.32 0.86 0.96 1.28 1.31 1.21 1.22 1.04 0.79 0.70 0.81 0.90 0.81 0.57 0.76 0.78 0.58 0.60 0.77 0.99 1.10 0.90 0.80 0.76 0.71 1.04 0.82 0.61 0.14 0.00 0.00 0.00 0.00 0.00 0.01 0.24 0.27 0.40 0.89 1.09 1.25 0.78 0.33 1.32 1.72 0.75 0.80 0.98

The mean density of states of polymorph F1 at 900 K, per eV and atom, every 0.2 eV from -8 eV, with each ordering's valence top or Fermi level at 0:
0.00 0.00 0.00 0.01 0.19 0.69 0.91 1.15 1.26 1.22 1.20 1.10 0.88 0.77 0.78 0.87 0.85 0.67 0.69 0.77 0.66 0.60 0.72 0.89 1.05 0.96 0.85 0.80 0.73 0.89 0.86 0.75 0.36 0.05 0.00 0.00 0.00 0.00 0.01 0.22 0.29 0.32 0.76 1.03 1.17 0.93 0.50 1.42 1.67 0.62 0.70 0.94

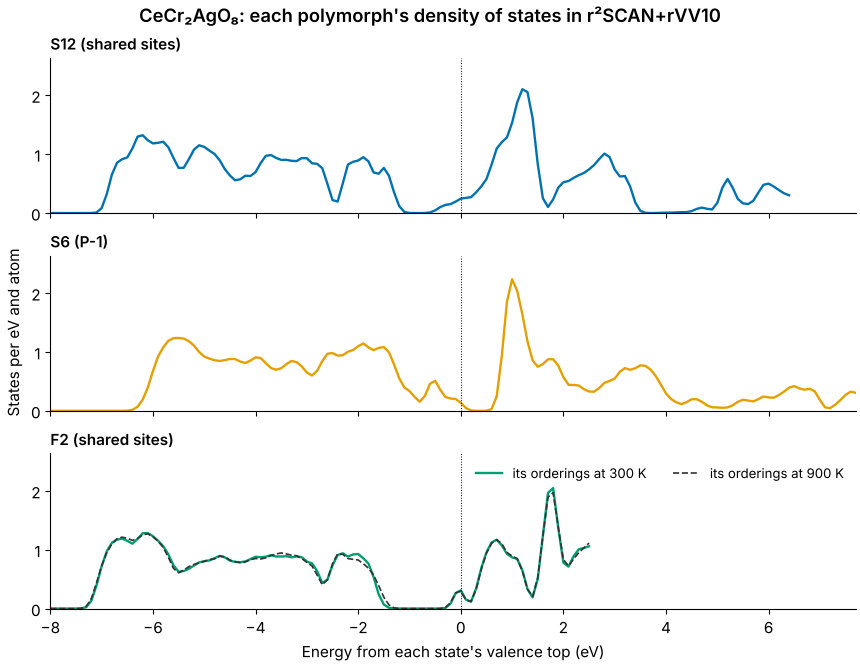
The density of states of S12, S6 and F2, the lowest 3 polymorphs in the potential at 300 K that have DFT. F2 is averaged over its own static orderings, as weighted at 300 and 900 K. Each state's valence top is put at 0, and each is smeared by 0.1 eV.
